# Powder patterns and thermal motion: LiSn2Pd2Cl9, polymorph S1

DFT here is VASP in r²SCAN+rVV10.

The nominal charges in LiSn2Pd2Cl9 are Li +1, Sn +2, Pd +2 and Cl -1.

The phonons here are calculated in the learned interatomic potential that was used for the structure search.

A powder pattern is how a laboratory would recognise the phase. The lines' places follow from the cell by Bragg's law, λ = 2d sin θ, and their strengths from the structure factor F = Σ f·exp(−2π² g·U·g)·exp(2πi g·r), summed over the atoms. Here g is the reciprocal vector of length 1/d, r an atom's place, U its tensor of mean square displacements, and f its scattering strength. For X-rays f starts at the atomic number and falls with sin θ/λ, and for neutrons it's a fixed length, which doesn't grow with the atomic number. Both come from standard tables for neutral, natural atoms. The wavelength is set to λ = 1.5406 Å (copper Kα₁) throughout.

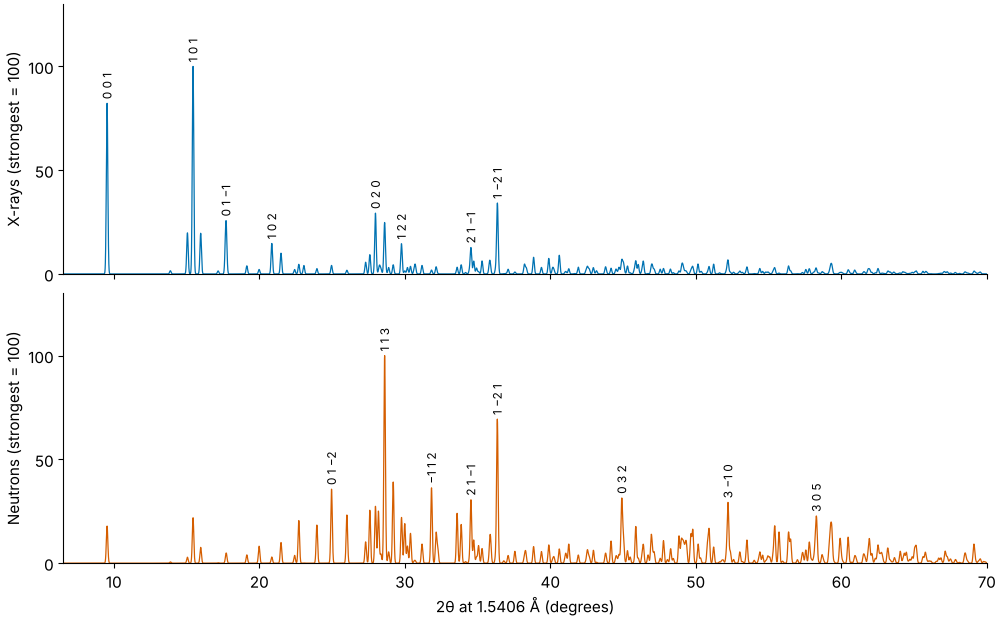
The calculated powder pattern of S1, for X-rays (top) and neutrons (bottom). Lines are given a full width of 0.12°, and some strong peaks are labelled, in the conventional cell of S1, by the reflection that adds the most at their top.

## Polymorph S1

DFT's static cell, in P1, has a = 6.299, b = 6.609 and c = 9.771 Å, with α = 79.4°, β = 72.0° and γ = 73.2°. The thermal strain comes from the learned potential's phonons in twelve strained cells. To first order it is the elastic compliance times Σ E·γ/V, where E is a mode's energy with its zero-point part, γ its Grüneisen tensor and V the volume. At 300 K that gives 1.86%, 1.76% and 0.62% along a, b and c. The cell then has a = 6.416, b = 6.726 and c = 9.831 Å, with α = 78.7°, β = 71.5° and γ = 72.4°, which is 3.5% larger in volume. The fractional coordinates are left as DFT's.

### Thermal motion

An atom of mass m has U = Σ E·e·e*/(m·ω²), averaged over the mesh's wave vectors and summed over the branches, where E is a mode's energy with its zero-point part and e the atom's part of its eigenvector. These come from the learned potential's harmonic phonons, on a mesh of 12×12×8. A finite mesh misses a little of the longest waves' motion. At 300 K the distinct sites have the following, in Å², with B = 8π²U for the mean.

| Element and Wyckoff letter | x | y | z | Least U | Middle | Greatest | Mean U | B |
| --- | --- | --- | --- | --- | --- | --- | --- | --- |
| Li a | 0.2415 | 0.3037 | 0.7513 | 0.0306 | 0.0413 | 0.0841 | 0.0520 | 4.11 |
| Cl a | 0.8893 | 0.1913 | 0.8265 | 0.0272 | 0.0371 | 0.0470 | 0.0371 | 2.93 |
| Cl a | 0.6042 | 0.3239 | 0.5670 | 0.0254 | 0.0327 | 0.0540 | 0.0373 | 2.95 |
| Cl a | 0.5852 | 0.8676 | 0.4092 | 0.0226 | 0.0308 | 0.1070 | 0.0534 | 4.22 |
| Cl a | 0.0391 | 0.6920 | 0.6962 | 0.0257 | 0.0401 | 0.0481 | 0.0380 | 3.00 |
| Cl a | 0.6511 | 0.6342 | 0.0928 | 0.0249 | 0.0330 | 0.0407 | 0.0329 | 2.60 |
| Cl a | 0.1776 | 0.3923 | 0.3789 | 0.0283 | 0.0502 | 0.0850 | 0.0545 | 4.30 |
| Cl a | 0.2583 | 0.3997 | 0.9728 | 0.0211 | 0.0292 | 0.0393 | 0.0299 | 2.36 |
| Cl a | 0.1112 | 0.9776 | 0.2039 | 0.0265 | 0.0386 | 0.0408 | 0.0353 | 2.79 |
| Cl a | 0.4445 | 0.8898 | 0.8020 | 0.0229 | 0.0376 | 0.0534 | 0.0380 | 3.00 |
| Pd a | 0.8587 | 0.8183 | 0.1584 | 0.0194 | 0.0242 | 0.0394 | 0.0277 | 2.19 |
| Pd a | 0.9011 | 0.3144 | 0.1412 | 0.0179 | 0.0245 | 0.0295 | 0.0239 | 1.89 |
| Sn a | 0.0774 | 0.8199 | 0.8962 | 0.0192 | 0.0282 | 0.0304 | 0.0259 | 2.05 |
| Sn a | 0.5727 | 0.2423 | 0.3482 | 0.0174 | 0.0304 | 0.0388 | 0.0289 | 2.28 |

| T (K) | Mean U of Li | Mean U of Cl | Mean U of Pd | Mean U of Sn |
| --- | --- | --- | --- | --- |
| 0 | 0.0120 | 0.0046 | 0.0021 | 0.0021 |
| 100 | 0.0214 | 0.0141 | 0.0089 | 0.0094 |
| 200 | 0.0361 | 0.0267 | 0.0173 | 0.0183 |
| 300 | 0.0520 | 0.0396 | 0.0258 | 0.0274 |
| 400 | 0.0683 | 0.0526 | 0.0343 | 0.0364 |
| 600 | 0.1012 | 0.0786 | 0.0514 | 0.0546 |
| 900 | 0.1510 | 0.1178 | 0.0771 | 0.0818 |

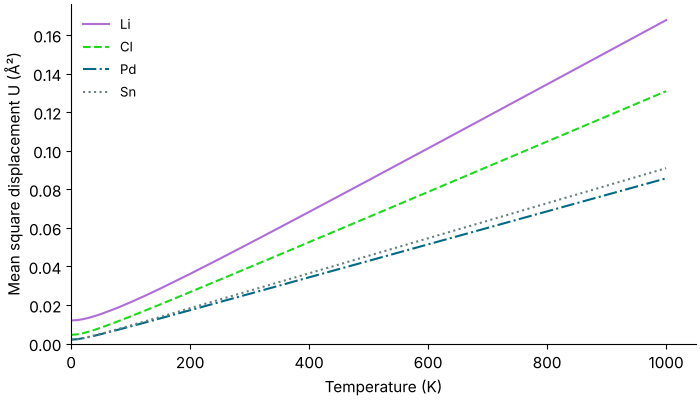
The harmonic mean square displacement along one direction in S1, averaged over directions and over each element's atoms. What remains at 0 K is zero-point motion.

### The strongest X-ray line, worked through

For 1 0 1, d = 5.7319 Å, so 2θ = 15.45° and sin θ/λ = 0.0872 per Å. Each element's sum is over its atoms in the calculated cell of 14, and holds their phases and thermal factors.

| Element | f (electrons) | Sum, real part | Imaginary part |
| --- | --- | --- | --- |
| Li | 2.33 | 0.955 | −0.043 |
| Cl | 15.61 | −0.103 | 0.424 |
| Pd | 43.79 | 1.920 | 0.363 |
| Sn | 47.10 | 1.828 | −0.628 |

Adding f times each sum gives |F| = 171.0 electrons. The line's strength is |F|² times the number of equivalent reflections, 2, times the Lorentz and polarisation factor (1 + cos²2θ)/(sin²θ·cos θ) = 107.8. Neutrons have the same form without the factor 1 + cos²2θ.

### Lines

From 2θ = 3.1° to 70°, 253 distinct reflections reach 1% of the strongest for X-rays or for neutrons. These are the 150 strongest. Reflections that overlap are listed apart.

| h k l | d (Å) | 2θ (°) | Equivalents | X-ray F (electrons) | X-ray strength (strongest = 100) | Neutron F (fm) | Neutron strength (strongest = 100) |
| --- | --- | --- | --- | --- | --- | --- | --- |
| 0 0 1 | 9.2645 | 9.54 | 2 | 95.1 | 82.2 | 11.2 | 19.5 |
| 1 0 0 | 5.8778 | 15.06 | 2 | 74.1 | 19.8 | 7.1 | 3.1 |
| 1 0 1 | 5.7319 | 15.45 | 2 | 171.0 | 100.0 | 20.1 | 23.8 |
| 0 1 1 | 5.5444 | 15.97 | 2 | 78.3 | 19.6 | 12.2 | 8.3 |
| 1 1 0 | 5.0124 | 17.68 | 2 | 68.0 | 12.0 | 4.4 | 0.9 |
| 0 1 −1 | 4.9980 | 17.73 | 2 | 81.3 | 17.1 | 10.3 | 4.8 |
| 0 0 2 | 4.6322 | 19.14 | 2 | 42.0 | 3.9 | 10.6 | 4.3 |
| 1 0 −1 | 4.4388 | 19.99 | 2 | 32.7 | 2.2 | 15.8 | 8.9 |
| 1 0 2 | 4.2551 | 20.86 | 2 | 89.2 | 14.7 | 9.9 | 3.2 |
| 1 1 2 | 4.1314 | 21.49 | 2 | 75.9 | 10.0 | 18.7 | 10.8 |
| 0 1 2 | 3.9612 | 22.43 | 2 | 36.6 | 2.1 | 12.0 | 4.1 |
| 1 1 −1 | 3.9114 | 22.72 | 2 | 54.8 | 4.6 | 28.3 | 22.3 |
| 1 −1 0 | 3.8534 | 23.06 | 2 | 52.1 | 4.1 | 2.1 | 0.1 |
| 1 −1 1 | 3.7116 | 23.96 | 2 | 43.2 | 2.6 | 28.2 | 20.0 |
| 0 1 −2 | 3.5638 | 24.97 | 2 | 56.9 | 4.1 | 40.9 | 38.8 |
| −1 1 1 | 3.4218 | 26.02 | 2 | 39.1 | 1.8 | 34.3 | 25.3 |
| 1 2 1 | 3.2632 | 27.31 | 2 | 73.4 | 5.7 | 23.9 | 11.2 |
| 1 0 −2 | 3.2298 | 27.60 | 2 | 95.2 | 9.3 | 38.1 | 27.8 |
| 0 2 0 | 3.1859 | 27.98 | 2 | 171.5 | 29.3 | 40.0 | 29.8 |
| 1 2 0 | 3.1635 | 28.19 | 2 | 26.6 | 0.7 | 38.3 | 27.1 |
| 2 1 1 | 3.1552 | 28.26 | 2 | 61.8 | 3.7 | 6.2 | 0.7 |
| 1 −1 2 | 3.1445 | 28.36 | 2 | 48.2 | 2.3 | 16.0 | 4.7 |
| 0 2 1 | 3.1209 | 28.58 | 2 | 67.4 | 4.3 | 23.6 | 10.0 |
| 1 1 3 | 3.1169 | 28.62 | 2 | 146.2 | 20.3 | 74.7 | 100.0 |
| 0 0 3 | 3.0882 | 28.89 | 2 | 57.7 | 3.1 | 18.3 | 5.9 |
| 2 0 1 | 3.0555 | 29.20 | 2 | 69.7 | 4.4 | 49.7 | 42.6 |
| 1 2 2 | 2.9988 | 29.77 | 2 | 121.6 | 12.9 | 32.7 | 17.8 |
| 2 1 2 | 2.9970 | 29.79 | 2 | 45.0 | 1.8 | 19.7 | 6.5 |
| 2 1 0 | 2.9766 | 30.00 | 2 | 41.5 | 1.5 | 35.6 | 20.7 |
| 1 1 −2 | 2.9588 | 30.18 | 2 | 60.5 | 3.1 | 23.5 | 9.0 |
| 2 0 0 | 2.9389 | 30.39 | 2 | 66.2 | 3.7 | 31.3 | 15.6 |
| 0 1 3 | 2.9082 | 30.72 | 2 | 70.4 | 4.0 | 8.3 | 1.1 |
| 2 0 2 | 2.8660 | 31.18 | 2 | 72.0 | 4.1 | 25.7 | 10.0 |
| −1 1 2 | 2.8087 | 31.84 | 2 | 49.8 | 1.9 | 51.9 | 39.5 |
| 1 2 −1 | 2.7817 | 32.15 | 2 | 68.2 | 3.4 | 32.9 | 15.6 |
| 0 2 2 | 2.7722 | 32.27 | 2 | 14.9 | 0.2 | 23.0 | 7.6 |
| 0 1 −3 | 2.6656 | 33.59 | 2 | 69.6 | 3.3 | 44.4 | 26.2 |
| 2 2 1 | 2.6440 | 33.88 | 2 | 81.7 | 4.4 | 39.4 | 20.3 |
| 2 1 −1 | 2.5943 | 34.55 | 2 | 140.4 | 12.5 | 51.2 | 33.0 |
| 2 2 2 | 2.5805 | 34.74 | 2 | 99.5 | 6.2 | 31.2 | 12.1 |
| 1 2 3 | 2.5667 | 34.93 | 2 | 67.7 | 2.8 | 16.1 | 3.2 |
| 1 −1 3 | 2.5567 | 35.07 | 2 | 42.8 | 1.1 | 27.3 | 9.2 |
| 1 −2 0 | 2.5399 | 35.31 | 2 | 102.0 | 6.3 | 25.2 | 7.7 |
| 2 0 3 | 2.5025 | 35.86 | 2 | 91.1 | 4.8 | 29.4 | 10.2 |
| 0 2 −2 | 2.4990 | 35.91 | 2 | 30.1 | 0.5 | 23.1 | 6.3 |
| 1 −2 1 | 2.4693 | 36.35 | 2 | 204.6 | 23.7 | 74.0 | 62.7 |
| 1 0 −3 | 2.4672 | 36.39 | 2 | 144.5 | 11.8 | 36.0 | 14.8 |
| 1 1 4 | 2.4212 | 37.10 | 2 | 64.8 | 2.3 | 19.1 | 4.0 |
| 1 0 4 | 2.3923 | 37.57 | 2 | 42.3 | 0.9 | 24.0 | 6.2 |
| 2 2 3 | 2.3530 | 38.22 | 2 | 84.9 | 3.7 | 16.4 | 2.8 |
| 2 −1 2 | 2.3478 | 38.31 | 2 | 31.4 | 0.5 | 23.0 | 5.5 |
| 0 0 4 | 2.3161 | 38.85 | 2 | 126.2 | 7.8 | 28.9 | 8.5 |
| −1 1 3 | 2.2856 | 39.39 | 2 | 81.5 | 3.1 | 24.8 | 6.1 |
| 0 1 4 | 2.2585 | 39.88 | 2 | 77.4 | 2.8 | 21.3 | 4.4 |
| −2 1 1 | 2.2578 | 39.90 | 2 | 87.0 | 3.5 | 12.4 | 1.5 |
| 1 −2 2 | 2.2570 | 39.91 | 2 | 54.8 | 1.4 | 20.3 | 4.0 |
| 2 0 −2 | 2.2194 | 40.62 | 2 | 132.3 | 7.8 | 27.3 | 7.0 |
| −1 2 2 | 2.1983 | 41.02 | 2 | 43.3 | 0.8 | 18.8 | 3.2 |
| 2 1 −2 | 2.1947 | 41.09 | 2 | 40.6 | 0.7 | 19.2 | 3.4 |
| 1 3 0 | 2.1858 | 41.27 | 2 | 76.5 | 2.5 | 33.1 | 10.0 |
| 1 2 4 | 2.1532 | 41.92 | 2 | 89.1 | 3.3 | 21.9 | 4.3 |
| 2 −1 3 | 2.1171 | 42.67 | 2 | 75.8 | 2.3 | 19.5 | 3.3 |
| 0 1 −4 | 2.1033 | 42.97 | 2 | 57.0 | 1.3 | 24.9 | 5.3 |
| 2 2 4 | 2.0657 | 43.79 | 2 | 87.3 | 2.9 | 22.7 | 4.2 |
| 2 3 2 | 2.0486 | 44.17 | 2 | 87.0 | 2.8 | 37.9 | 11.6 |
| 3 1 0 | 2.0252 | 44.71 | 2 | 89.3 | 2.8 | 22.5 | 4.0 |
| 0 3 2 | 2.0171 | 44.90 | 2 | 95.5 | 3.2 | 48.0 | 18.1 |
| 3 1 3 | 2.0162 | 44.92 | 2 | 81.7 | 2.4 | 43.3 | 14.7 |
| 3 2 2 | 2.0120 | 45.02 | 2 | 112.5 | 4.5 | 39.4 | 12.2 |
| 1 3 3 | 2.0003 | 45.30 | 2 | 77.3 | 2.1 | 26.3 | 5.3 |
| 1 −2 3 | 1.9924 | 45.49 | 2 | 41.4 | 0.6 | 20.5 | 3.2 |
| 1 0 −4 | 1.9765 | 45.88 | 2 | 134.8 | 6.1 | 50.3 | 19.1 |
| 1 2 −3 | 1.9697 | 46.04 | 2 | 116.5 | 4.5 | 18.6 | 2.6 |
| 3 0 0 | 1.9593 | 46.30 | 2 | 69.8 | 1.6 | 21.2 | 3.4 |
| 2 2 −2 | 1.9557 | 46.39 | 2 | 109.6 | 3.9 | 22.3 | 3.7 |
| 1 1 5 | 1.9554 | 46.40 | 2 | 76.8 | 1.9 | 27.4 | 5.6 |
| 2 3 3 | 1.9427 | 46.72 | 2 | 25.5 | 0.2 | 24.2 | 4.3 |
| 3 2 3 | 1.9341 | 46.94 | 2 | 90.7 | 2.6 | 43.5 | 13.8 |
| 2 −2 1 | 1.9309 | 47.02 | 2 | 81.4 | 2.1 | 23.6 | 4.1 |
| 3 2 0 | 1.9021 | 47.78 | 2 | 92.7 | 2.6 | 40.9 | 11.8 |
| 1 1 −4 | 1.8836 | 48.28 | 2 | 7.1 | 0.0 | 27.6 | 5.3 |
| 2 −1 4 | 1.8631 | 48.84 | 2 | 70.6 | 1.5 | 45.7 | 14.2 |
| 3 1 −1 | 1.8579 | 48.99 | 2 | 42.0 | 0.5 | 25.7 | 4.5 |
| 2 1 −3 | 1.8572 | 49.01 | 2 | 29.8 | 0.3 | 29.0 | 5.7 |
| 2 −2 2 | 1.8558 | 49.05 | 2 | 109.0 | 3.4 | 16.3 | 1.8 |
| 0 3 −2 | 1.8545 | 49.09 | 2 | 47.0 | 0.6 | 24.6 | 4.1 |
| 0 0 5 | 1.8529 | 49.13 | 2 | 92.0 | 2.4 | 28.7 | 5.6 |
| 1 −3 0 | 1.8508 | 49.19 | 2 | 48.1 | 0.7 | 28.5 | 5.5 |
| 0 3 3 | 1.8481 | 49.26 | 2 | 53.1 | 0.8 | 26.2 | 4.6 |
| 3 1 4 | 1.8464 | 49.31 | 2 | 42.3 | 0.5 | 25.4 | 4.3 |
| −2 2 1 | 1.8447 | 49.36 | 2 | 51.2 | 0.7 | 32.1 | 6.9 |
| 0 1 5 | 1.8345 | 49.66 | 2 | 76.0 | 1.6 | 46.4 | 14.2 |
| 1 3 −2 | 1.8296 | 49.80 | 2 | 100.2 | 2.8 | 49.5 | 16.2 |
| 1 2 5 | 1.8170 | 50.17 | 2 | 78.2 | 1.7 | 33.2 | 7.2 |
| 1 3 4 | 1.7959 | 50.80 | 2 | 48.7 | 0.6 | 38.3 | 9.4 |
| 3 −1 1 | 1.7921 | 50.91 | 2 | 29.6 | 0.2 | 36.7 | 8.6 |
| 2 2 5 | 1.7921 | 50.92 | 2 | 105.4 | 3.0 | 35.7 | 8.1 |
| 0 2 −4 | 1.7819 | 51.23 | 2 | 127.5 | 4.3 | 35.3 | 7.8 |
| 3 0 4 | 1.7541 | 52.10 | 2 | 70.5 | 1.3 | 26.1 | 4.2 |
| 3 2 −1 | 1.7514 | 52.19 | 2 | 110.0 | 3.0 | 42.7 | 11.1 |
| 3 −1 0 | 1.7502 | 52.22 | 2 | 118.0 | 3.5 | 55.1 | 18.5 |
| 1 −1 5 | 1.7499 | 52.23 | 2 | 49.3 | 0.6 | 25.7 | 4.0 |
| 3 3 1 | 1.7457 | 52.37 | 2 | 59.8 | 0.9 | 31.4 | 6.0 |
| 2 −2 3 | 1.7257 | 53.02 | 2 | 69.2 | 1.2 | 31.3 | 5.8 |
| −2 2 2 | 1.7109 | 53.52 | 2 | 116.4 | 3.2 | 44.8 | 11.7 |
| 0 2 5 | 1.6848 | 54.41 | 2 | 49.0 | 0.5 | 28.3 | 4.6 |
| 1 4 1 | 1.6797 | 54.59 | 2 | 73.6 | 1.2 | 27.2 | 4.2 |
| 0 3 4 | 1.6596 | 55.31 | 2 | 75.5 | 1.3 | 26.6 | 3.9 |
| 1 4 2 | 1.6570 | 55.40 | 2 | 84.5 | 1.6 | 25.5 | 3.6 |
| 2 3 −2 | 1.6562 | 55.43 | 2 | 68.9 | 1.0 | 49.1 | 13.3 |
| 1 4 0 | 1.6486 | 55.71 | 2 | 43.9 | 0.4 | 33.1 | 6.0 |
| 3 0 −2 | 1.6483 | 55.72 | 2 | 7.1 | 0.0 | 43.6 | 10.4 |
| 2 4 1 | 1.6308 | 56.37 | 2 | 104.8 | 2.3 | 42.8 | 9.9 |
| 2 −1 5 | 1.6300 | 56.40 | 2 | 55.9 | 0.7 | 25.1 | 3.4 |
| 3 3 4 | 1.6271 | 56.51 | 2 | 39.5 | 0.3 | 35.9 | 6.9 |
| 3 2 5 | 1.6270 | 56.52 | 2 | 71.6 | 1.1 | 30.0 | 4.8 |
| 2 3 5 | 1.6049 | 57.37 | 2 | 20.7 | 0.1 | 25.1 | 3.3 |
| −1 1 5 | 1.5999 | 57.56 | 2 | 52.4 | 0.6 | 26.2 | 3.6 |
| −1 3 3 | 1.5941 | 57.79 | 2 | 81.7 | 1.3 | 29.8 | 4.6 |
| 1 3 5 | 1.5941 | 57.79 | 2 | 63.5 | 0.8 | 28.6 | 4.2 |
| 0 4 0 | 1.5930 | 57.84 | 2 | 52.7 | 0.6 | 24.4 | 3.1 |
| 2 4 3 | 1.5840 | 58.20 | 2 | 52.3 | 0.5 | 37.9 | 7.4 |
| 3 0 5 | 1.5823 | 58.26 | 2 | 98.3 | 1.9 | 43.6 | 9.7 |
| 4 1 1 | 1.5813 | 58.30 | 2 | 15.0 | 0.0 | 42.4 | 9.2 |
| 1 −3 3 | 1.5810 | 58.32 | 2 | 42.3 | 0.3 | 34.6 | 6.1 |
| 0 4 2 | 1.5604 | 59.16 | 2 | 55.7 | 0.6 | 35.7 | 6.4 |
| 2 2 6 | 1.5585 | 59.24 | 2 | 74.9 | 1.1 | 41.3 | 8.5 |
| 4 2 3 | 1.5581 | 59.26 | 2 | 91.7 | 1.6 | 25.4 | 3.2 |
| −2 2 3 | 1.5566 | 59.32 | 2 | 121.2 | 2.8 | 47.8 | 11.4 |
| 2 0 6 | 1.5555 | 59.37 | 2 | 79.7 | 1.2 | 39.3 | 7.7 |
| 2 −3 0 | 1.5429 | 59.90 | 2 | 38.9 | 0.3 | 41.6 | 8.5 |
| −2 1 4 | 1.5419 | 59.95 | 2 | 36.6 | 0.2 | 30.2 | 4.5 |
| 0 2 −5 | 1.5298 | 60.47 | 2 | 101.2 | 1.8 | 52.4 | 13.3 |
| 1 −2 5 | 1.5197 | 60.91 | 2 | 96.8 | 1.7 | 25.8 | 3.2 |
| 4 0 3 | 1.4973 | 61.92 | 2 | 90.0 | 1.4 | 46.3 | 10.0 |
| 1 −1 6 | 1.4935 | 62.10 | 2 | 60.9 | 0.6 | 29.7 | 4.1 |
| 1 4 4 | 1.4846 | 62.51 | 2 | 89.2 | 1.3 | 26.5 | 3.2 |
| 0 4 3 | 1.4842 | 62.53 | 2 | 79.5 | 1.1 | 32.1 | 4.7 |
| 3 4 1 | 1.4817 | 62.65 | 2 | 27.6 | 0.1 | 28.7 | 3.8 |
| 4 3 2 | 1.4707 | 63.17 | 2 | 60.7 | 0.6 | 34.8 | 5.5 |
| 4 0 0 | 1.4695 | 63.23 | 2 | 80.0 | 1.0 | 29.1 | 3.8 |
| −1 3 4 | 1.4525 | 64.05 | 2 | 46.5 | 0.3 | 37.2 | 6.1 |
| 3 −2 3 | 1.4470 | 64.33 | 2 | 37.6 | 0.2 | 32.8 | 4.8 |
| 1 2 −5 | 1.4441 | 64.47 | 2 | 37.7 | 0.2 | 34.7 | 5.3 |
| 4 0 4 | 1.4330 | 65.03 | 2 | 70.7 | 0.8 | 39.7 | 6.9 |
| 3 3 −2 | 1.4311 | 65.13 | 2 | 66.8 | 0.7 | 34.6 | 5.2 |
| 4 1 −1 | 1.4305 | 65.16 | 2 | 65.3 | 0.7 | 27.7 | 3.3 |
| 3 0 6 | 1.4184 | 65.79 | 2 | 78.4 | 0.9 | 27.2 | 3.2 |
| 2 1 7 | 1.3931 | 67.14 | 2 | 21.1 | 0.1 | 33.8 | 4.8 |
| −2 1 5 | 1.3582 | 69.10 | 2 | 72.4 | 0.7 | 42.8 | 7.3 |

## Limits

As a test, six supercells were drawn from the harmonic phonons' own distribution of displacements, with zero-point motion. This is the rms force that the harmonic constants miss in them, as a share of the whole, at the first of 100, 300 and 600 K where it passes 40%. The test's supercell is smaller than the phonons', and has harmonic constants of its own. A large share need not shift an element's mean frequency much.

| T (K) | All atoms of S1 | Li | Cl | Pd | Sn |
| --- | --- | --- | --- | --- | --- |
| 100 | 21% | 40% | 22% | 16% | 19% |
| 600 | 48% | 83% | 50% | 33% | 40% |

Texture, absorption, anomalous scattering and diffuse scattering are left out. In S1 48% of the rms force at 600 K isn't harmonic, so its values at that temperature and above are rough. For Li in S1 40% of the rms force isn't harmonic at 100 K, so that element's motion is rough from there. No separate long-range electric term is added to the phonons, so the splitting of longitudinal from transverse optical modes is missing at Γ and rough near it.


Relaxed in the learned potential, S1 has the same structure as S2, with no atom over 0.01 Å from its counterpart. So the thermal
  motion and expansion here are that one structure's, and can't tell those polymorphs apart.